# The search for the structures of Na15TaVSbO15

The nominal charges in Na15TaVSbO15 are Na +1, Ta +5, V +5, Sb +5 and O -2. A search relaxed 27332 starts, in cells of up to 33 atoms, and found 2720 distinct states, numbered from the lowest. These energies come from a learned interatomic potential, not from DFT, and are for static structures at zero pressure. They are in meV per atom above the lowest state. A structure is given by its space group, its conventional cell in Å and degrees, and one atom of each site, with its Wyckoff position and fractional coordinates. Wave vectors and meshes refer to the primitive cell that was calculated, which isn't always the one printed. An atom's neighbours are those within 1.2 times the distance of its nearest, with each distance scaled by the two atoms' covalent radii, and any within the sum of those radii.

## The course of the search

Of the states, 8 lie within 5 meV/atom of the lowest, 44 within 10, 221 within 25, 702 within 50 and 1536 within 100. After the first search, 3 more lineages each began from starts of their own, and then all were merged. Before the merger the first search ended at +4.3 meV/atom, and the others at 0.0, 0.0 and +4.3. No start reached the lowest state directly: it came from changing or reordering another. Within 50 meV/atom of it, starts reached 693 states, 308 of them only once and 89 twice. By the Chao1 estimate about 525 more in that range were missed.

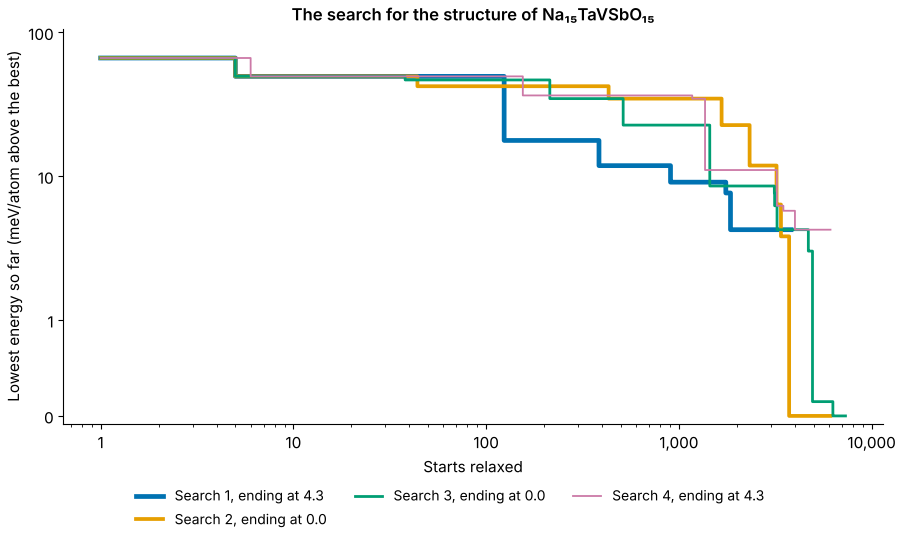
The lowest energy against the number of starts in 4 independent searches, which ended at 4.3, 0.0, 0.0 and 4.3 meV/atom above the lowest state. They were then merged, and 3,960 more starts, not shown, found nothing lower. The energy axis is linear up to 1 meV/atom and logarithmic above.

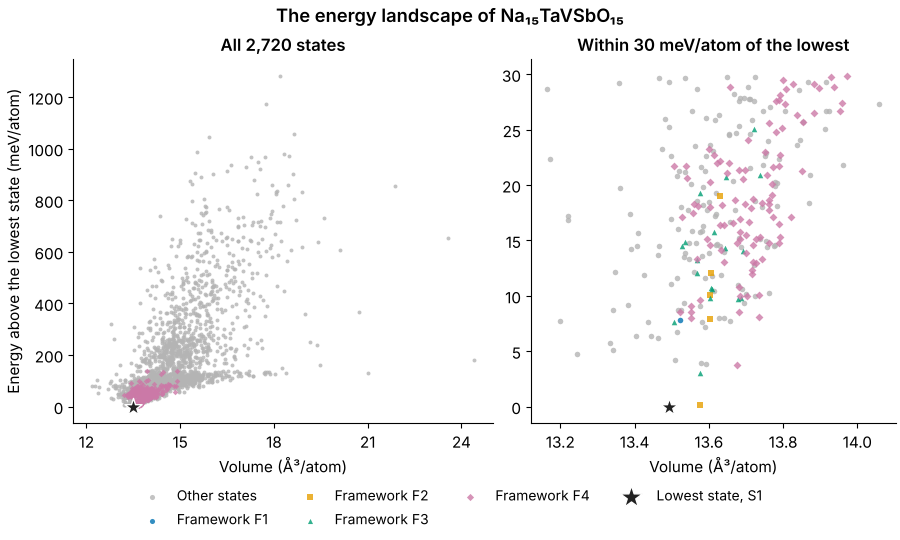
The energy and volume of the 2,720 states that the search relaxed fully, of which 277 lie within 30 meV/atom of the lowest. The lowest, S1, has space group Cm and 13.49 Å³/atom. Only the lower starts were followed to the end, so high states are under-counted. A framework's colour marks any state that loosely matches its geometry, in a cell of any size.

## The low-lying structures

S1, with 33 atoms in the cell that was calculated:
Cm; a 16.694, b 9.812, c 5.720, α 90.0, β 108.1, γ 90.0
Na 4b 0.716 0.307 0.745
Na 4b 0.211 0.674 0.260
Na 4b 0.039 0.836 0.901
Na 4b 0.037 0.693 0.409
Na 2a 0.525 0.500 0.343
Na 4b 0.869 0.323 0.544
Na 4b 0.868 0.152 0.087
Na 2a 0.861 0.500 0.044
Na 2a 0.227 0.500 0.820
Ta 2a 0.714 0.500 0.303
V 2a 0.050 0.500 0.837
Sb 2a 0.374 0.500 0.585
O 2a 0.449 0.500 0.933
O 4b 0.111 0.642 0.832
O 2a 0.297 0.500 0.239
O 2a 0.013 0.500 0.087
O 2a 0.784 0.500 0.626
O 4b 0.948 0.147 0.501
O 4b 0.303 0.647 0.670
O 2a 0.969 0.500 0.568
O 4b 0.769 0.637 0.152
O 4b 0.131 0.142 0.312
Na has 4 or 5 O at 2.24–2.59 Å; Ta has 5 O at 1.86–1.99 Å; V has 4 O at 1.70–1.73 Å; Sb has 6 O at 2.00–2.05 Å.
Volume 13.49 Å³/atom. Energy 0.0 meV/atom.
By those neighbours, the Na polyhedra share corners and edges with one another and form a three-dimensional network; no two Ta share an anion; no two V share an anion; no two Sb share an anion. All the bonds between cations and anions together form a three-dimensional network.

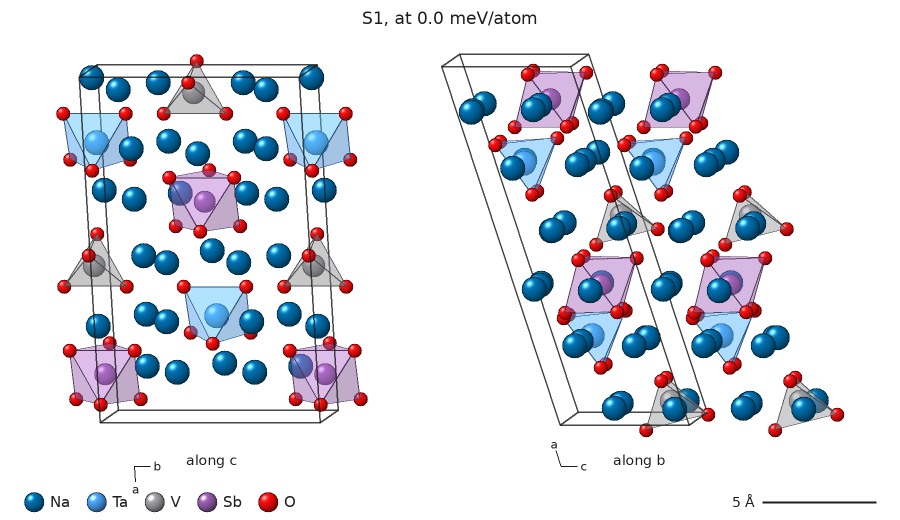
S1, at 0.0 meV/atom, seen along c (left) and along b (right), with its conventional cell outlined. Polyhedra are drawn round Ta, V and Sb, and the bonds of Na are left out.

S2, with 33 atoms in the cell that was calculated:
P1; a 5.731, b 9.685, c 9.724, α 61.2, β 73.4, γ 74.8
Na 0.141 0.485 0.791
Na 0.413 0.492 0.500
Na 0.151 0.788 0.489
Na 0.887 0.797 0.794
Na 0.973 0.653 0.307
Na 0.972 0.306 0.660
Na 0.489 0.177 0.798
Na 0.178 0.127 0.140
Na 0.687 0.316 0.966
Na 0.678 0.965 0.319
Na 0.489 0.802 0.181
Na 0.339 0.975 0.634
Na 0.783 0.522 0.102
Na 0.860 0.100 0.508
Na 0.315 0.648 0.973
Ta 0.932 0.986 0.984
V 0.439 0.288 0.337
Sb 0.647 0.643 0.645
O 0.937 0.040 0.761
O 0.900 0.760 0.045
O 0.608 0.056 0.057
O 0.568 0.714 0.427
O 0.561 0.424 0.724
O 0.091 0.897 0.168
O 0.360 0.493 0.244
O 0.246 0.176 0.342
O 0.453 0.234 0.532
O 0.738 0.862 0.571
O 0.722 0.575 0.865
O 0.996 0.565 0.567
O 0.298 0.718 0.720
O 0.730 0.244 0.242
O 0.076 0.179 0.906
Na has 4 or 5 O at 2.22–2.70 Å (uncounted ones from 2.74); Ta has 5 O at 1.86–2.01 Å; V has 4 O at 1.72–1.73 Å; Sb has 6 O at 2.00–2.05 Å.
Volume 13.58 Å³/atom. Energy +0.1 meV/atom.
By those neighbours, the Na polyhedra share corners and edges with one another and form a three-dimensional network; no two Ta share an anion; no two V share an anion; no two Sb share an anion. All the bonds between cations and anions together form a three-dimensional network.

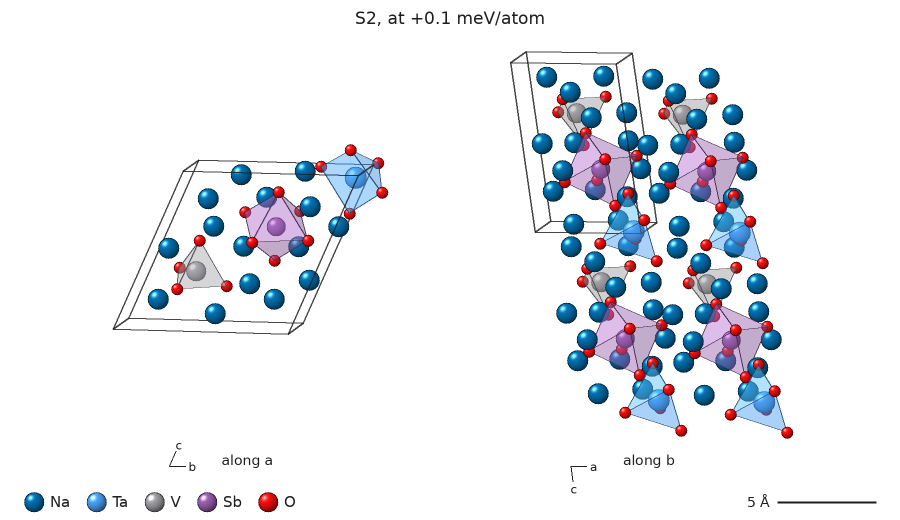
S2, at +0.1 meV/atom, seen along a (left) and along b (right), with its conventional cell outlined. Polyhedra are drawn round Ta, V and Sb, and the bonds of Na are left out.

S3, with 33 atoms in the cell that was calculated:
P1; a 5.695, b 9.662, c 9.753, α 61.5, β 74.7, γ 74.2
Na 0.761 0.589 0.933
Na 0.289 0.458 0.091
Na 0.108 0.974 0.257
Na 0.406 0.658 0.237
Na 0.368 0.970 0.948
Na 0.414 0.258 0.643
Na 0.924 0.129 0.774
Na 0.584 0.443 0.783
Na 0.105 0.278 0.951
Na 0.071 0.625 0.625
Na 0.927 0.791 0.098
Na 0.565 0.799 0.426
Na 0.279 0.107 0.437
Na 0.767 0.970 0.564
Na 0.845 0.261 0.253
Ta 0.325 0.783 0.757
V 0.858 0.428 0.472
Sb 0.604 0.119 0.103
O 0.954 0.042 0.030
O 0.022 0.533 0.291
O 0.256 0.198 0.178
O 0.840 0.241 0.499
O 0.557 0.525 0.490
O 0.646 0.710 0.684
O 0.521 0.192 0.885
O 0.689 0.338 0.034
O 0.522 0.897 0.172
O 0.688 0.042 0.320
O 0.997 0.401 0.622
O 0.175 0.858 0.568
O 0.327 0.007 0.701
O 0.161 0.596 0.851
O 0.362 0.723 0.978
Na has 4 to 6 O at 2.21–2.62 Å; Ta has 5 O at 1.86–2.00 Å; V has 4 O at 1.72–1.73 Å; Sb has 6 O at 1.99–2.07 Å.
Volume 13.58 Å³/atom. Energy +3.0 meV/atom.
By those neighbours, the Na polyhedra share corners and edges with one another and form a three-dimensional network; no two Ta share an anion; no two V share an anion; no two Sb share an anion. All the bonds between cations and anions together form a three-dimensional network.

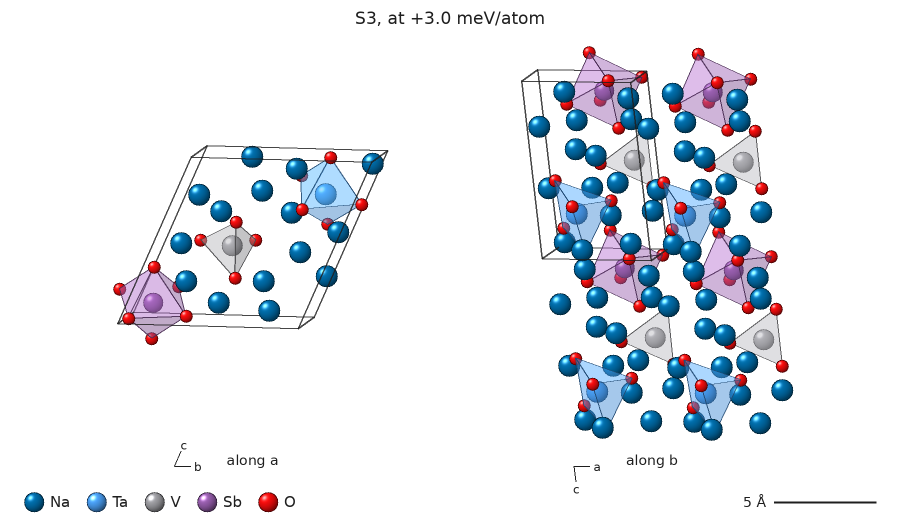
S3, at +3.0 meV/atom, seen along a (left) and along b (right), with its conventional cell outlined. Polyhedra are drawn round Ta, V and Sb, and the bonds of Na are left out.

S4, with 33 atoms in the cell that was calculated:
P1; a 6.436, b 8.792, c 8.916, α 110.5, β 99.0, γ 100.5
Na 0.232 0.598 0.047
Na 0.110 0.650 0.368
Na 0.581 0.639 0.343
Na 0.914 0.302 0.017
Na 0.385 0.274 0.982
Na 0.248 0.003 0.635
Na 0.067 0.999 0.985
Na 0.616 0.017 0.027
Na 0.428 0.646 0.644
Na 0.875 0.620 0.614
Na 0.752 0.288 0.353
Na 0.555 0.310 0.651
Na 0.103 0.310 0.653
Na 0.435 0.989 0.329
Na 0.918 0.981 0.329
Ta 0.750 0.005 0.645
V 0.675 0.660 0.985
Sb 0.250 0.303 0.330
O 0.246 0.159 0.461
O 0.391 0.148 0.173
O 0.544 0.447 0.472
O 0.953 0.162 0.191
O 0.255 0.447 0.196
O 0.605 0.114 0.817
O 0.764 0.760 0.864
O 0.882 0.598 0.075
O 0.452 0.495 0.868
O 0.578 0.794 0.134
O 0.104 0.461 0.490
O 0.893 0.833 0.527
O 0.035 0.128 0.803
O 0.465 0.842 0.522
O 0.754 0.137 0.524
Na has 4 or 5 O at 2.19–2.66 Å (uncounted ones from 2.76); Ta has 5 O at 1.84–1.99 Å, not counting any longer bonds; V has 4 O at 1.72 Å; Sb has 6 O at 2.01–2.09 Å.
Volume 13.68 Å³/atom. Energy +3.7 meV/atom.
By those neighbours, the Na polyhedra share corners and edges with one another and form a three-dimensional network; no two Ta share an anion; no two V share an anion; no two Sb share an anion. All the bonds between cations and anions together form a three-dimensional network.

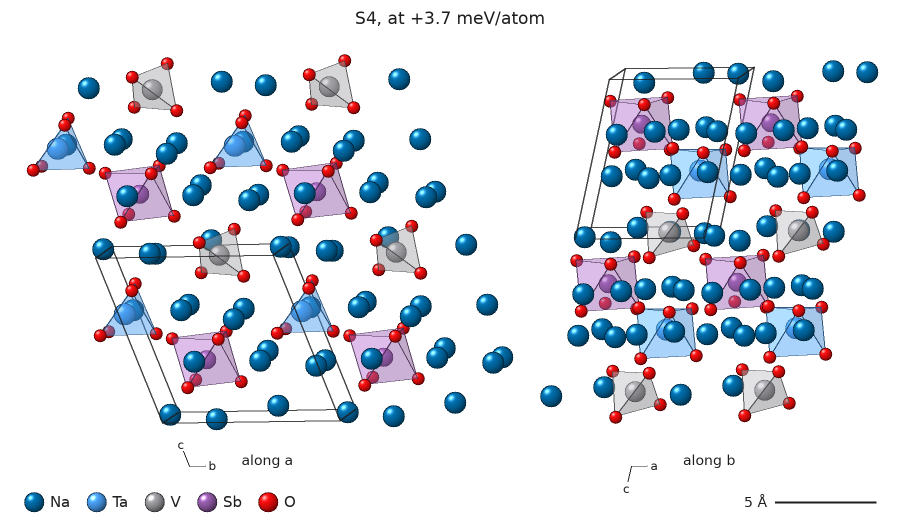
S4, at +3.7 meV/atom, seen along a (left) and along b (right), with its conventional cell outlined. Polyhedra are drawn round Ta, V and Sb, and the bonds of Na are left out.

S5, with 33 atoms in the cell that was calculated:
Cm; a 16.670, b 9.786, c 5.723, α 90.0, β 106.1, γ 90.0
Na 4b 0.865 0.345 0.148
Na 2a 0.006 0.500 0.417
Na 2a 0.710 0.500 0.907
Na 4b 0.021 0.670 0.967
Na 4b 0.016 0.194 0.483
Na 2a 0.377 0.500 0.238
Na 4b 0.864 0.176 0.691
Na 4b 0.697 0.665 0.340
Na 4b 0.185 0.700 0.805
Ta 2a 0.519 0.500 0.942
V 2a 0.172 0.500 0.323
Sb 2a 0.858 0.500 0.652
O 4b 0.103 0.142 0.940
O 2a 0.458 0.500 0.619
O 4b 0.929 0.648 0.563
O 4b 0.959 0.862 0.083
O 4b 0.122 0.642 0.399
O 2a 0.163 0.500 0.016
O 4b 0.783 0.649 0.739
O 2a 0.933 0.500 0.991
O 2a 0.785 0.500 0.310
O 2a 0.275 0.500 0.479
Na has 4 or 5 O at 2.23–2.67 Å; Ta has 5 O at 1.84–1.98 Å, not counting any longer bonds; V has 4 O at 1.70–1.73 Å; Sb has 6 O at 2.00–2.06 Å.
Volume 13.59 Å³/atom. Energy +3.8 meV/atom.
By those neighbours, the Na polyhedra share corners and edges with one another and form a three-dimensional network; no two Ta share an anion; no two V share an anion; no two Sb share an anion. All the bonds between cations and anions together form a three-dimensional network.

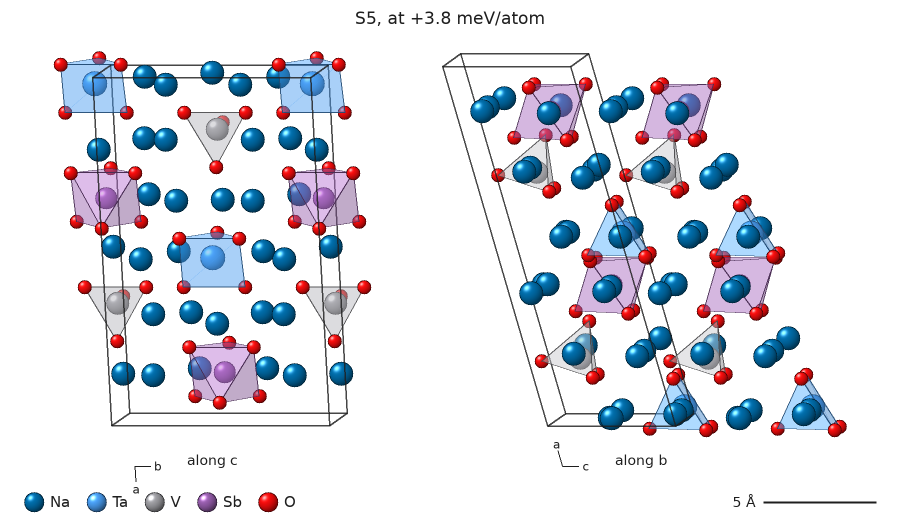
S5, at +3.8 meV/atom, seen along c (left) and along b (right), with its conventional cell outlined. Polyhedra are drawn round Ta, V and Sb, and the bonds of Na are left out.

S6, with 33 atoms in the cell that was calculated:
Cm; a 16.648, b 9.803, c 5.717, α 90.0, β 106.2, γ 90.0
Na 4b 0.859 0.346 0.158
Na 2a 0.000 0.500 0.424
Na 2a 0.704 0.500 0.914
Na 4b 0.016 0.672 0.978
Na 4b 0.011 0.194 0.494
Na 2a 0.370 0.500 0.243
Na 4b 0.860 0.177 0.705
Na 4b 0.691 0.665 0.349
Na 4b 0.182 0.698 0.816
Ta 2a 0.513 0.500 0.951
V 2a 0.169 0.500 0.344
Sb 2a 0.853 0.500 0.662
O 4b 0.097 0.142 0.947
O 2a 0.451 0.500 0.628
O 4b 0.924 0.648 0.573
O 4b 0.954 0.863 0.094
O 4b 0.116 0.642 0.406
O 2a 0.171 0.500 0.045
O 4b 0.778 0.648 0.748
O 2a 0.929 0.500 0.001
O 2a 0.780 0.500 0.319
O 2a 0.268 0.500 0.527
Na has 4 or 5 O at 2.23–2.67 Å; Ta has 5 O at 1.85–1.98 Å; V has 4 O at 1.70–1.73 Å; Sb has 6 O at 2.00–2.06 Å.
Volume 13.58 Å³/atom. Energy +3.9 meV/atom.
By those neighbours, the Na polyhedra share corners and edges with one another and form a three-dimensional network; no two Ta share an anion; no two V share an anion; no two Sb share an anion. All the bonds between cations and anions together form a three-dimensional network.

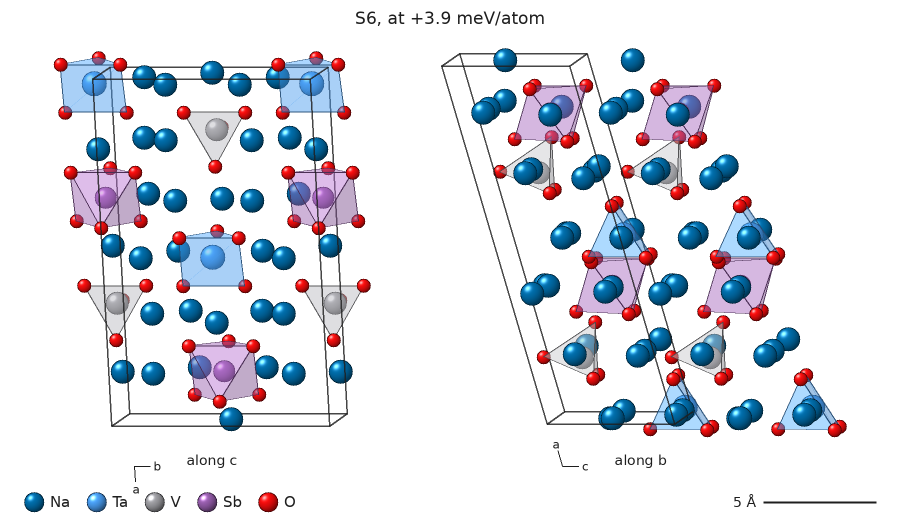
S6, at +3.9 meV/atom, seen along c (left) and along b (right), with its conventional cell outlined. Polyhedra are drawn round Ta, V and Sb, and the bonds of Na are left out.

S7, with 33 atoms in the cell that was calculated:
Cm; a 14.499, b 9.786, c 6.424, α 90.0, β 102.0, γ 90.0
Na 4b 0.982 0.668 0.486
Na 4b 0.156 0.816 0.871
Na 2a 0.147 0.500 0.858
Na 4b 0.306 0.689 0.213
Na 2a 0.836 0.500 0.207
Na 2a 0.445 0.500 0.533
Na 4b 0.980 0.329 0.043
Na 4b 0.301 0.669 0.683
Na 4b 0.148 0.827 0.363
Ta 2a 0.794 0.500 0.690
V 2a 0.488 0.500 0.109
Sb 2a 0.144 0.500 0.352
O 4b 0.139 0.645 0.580
O 2a 0.003 0.500 0.273
O 4b 0.144 0.649 0.128
O 4b 0.821 0.642 0.914
O 2a 0.664 0.500 0.625
O 2a 0.285 0.500 0.420
O 2a 0.413 0.500 0.864
O 4b 0.971 0.141 0.256
O 4b 0.827 0.360 0.495
O 2a 0.602 0.500 0.079
Na has 4 to 6 O at 2.20–2.59 Å; Ta has 5 O at 1.85–1.98 Å; V has 4 O at 1.70–1.73 Å; Sb has 6 O at 1.99–2.05 Å.
Volume 13.51 Å³/atom. Energy +4.3 meV/atom.
By those neighbours, the Na polyhedra share corners and edges with one another and form a three-dimensional network; no two Ta share an anion; no two V share an anion; no two Sb share an anion. All the bonds between cations and anions together form a three-dimensional network.

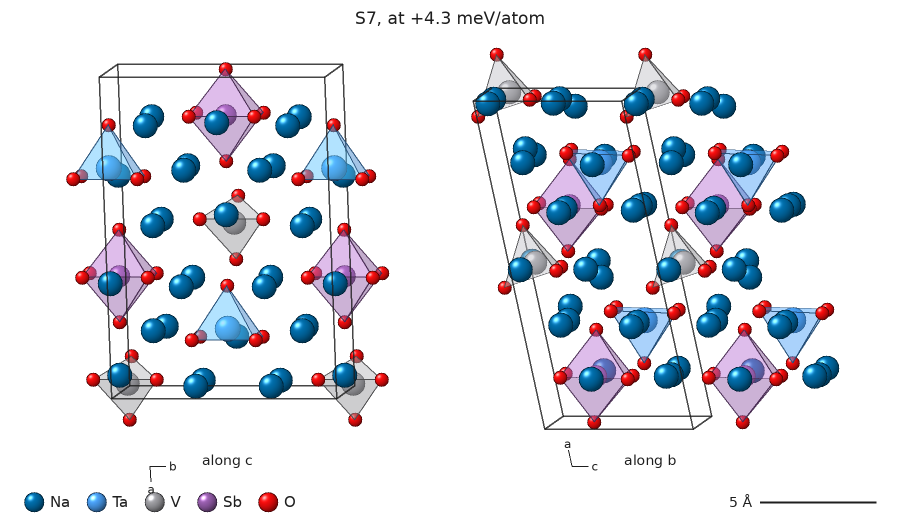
S7, at +4.3 meV/atom, seen along c (left) and along b (right), with its conventional cell outlined. Polyhedra are drawn round Ta, V and Sb, and the bonds of Na are left out.

S8, with 33 atoms in the cell that was calculated:
P1; a 6.395, b 8.678, c 8.691, α 107.1, β 101.3, γ 100.5
Na 0.182 0.280 0.278
Na 0.337 0.302 0.954
Na 0.866 0.971 0.267
Na 0.209 0.962 0.619
Na 0.181 0.625 0.932
Na 0.708 0.954 0.605
Na 0.354 0.989 0.297
Na 0.865 0.618 0.627
Na 0.688 0.265 0.270
Na 0.526 0.308 0.596
Na 0.700 0.618 0.919
Na 0.357 0.640 0.637
Na 0.907 0.295 0.951
Na 0.007 0.665 0.255
Na 0.529 0.956 0.946
Ta 0.026 0.295 0.604
V 0.449 0.614 0.301
Sb 0.031 0.962 0.938
O 0.733 0.137 0.470
O 0.035 0.821 0.085
O 0.874 0.417 0.762
O 0.371 0.776 0.427
O 0.320 0.430 0.764
O 0.874 0.109 0.077
O 0.530 0.493 0.413
O 0.330 0.112 0.086
O 0.021 0.430 0.471
O 0.732 0.816 0.791
O 0.217 0.495 0.144
O 0.175 0.138 0.481
O 0.654 0.684 0.219
O 0.032 0.106 0.787
O 0.181 0.818 0.793
Na has 4 to 6 O at 2.19–2.59 Å; Ta has 5 O at 1.87–2.02 Å; V has 4 O at 1.71–1.73 Å; Sb has 6 O at 2.01–2.07 Å.
Volume 13.24 Å³/atom. Energy +4.8 meV/atom.
By those neighbours, the Na polyhedra share corners and edges with one another and form a three-dimensional network; no two Ta share an anion; no two V share an anion; no two Sb share an anion. All the bonds between cations and anions together form a three-dimensional network.

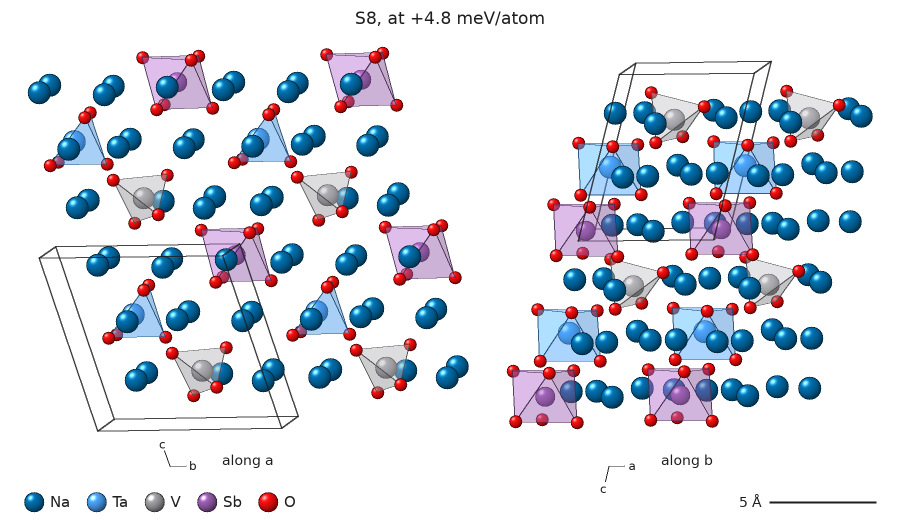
S8, at +4.8 meV/atom, seen along a (left) and along b (right), with its conventional cell outlined. Polyhedra are drawn round Ta, V and Sb, and the bonds of Na are left out.

S9, with 33 atoms in the cell that was calculated:
Cm; a 10.544, b 9.722, c 9.493, α 90.0, β 115.2, γ 90.0
Na 2a 0.287 0.500 0.855
Na 4b 0.798 0.677 0.403
Na 4b 0.981 0.164 0.240
Na 4b 0.140 0.316 0.554
Na 4b 0.959 0.829 0.705
Na 4b 0.135 0.657 0.066
Na 2a 0.628 0.500 0.583
Na 4b 0.787 0.690 0.870
Na 2a 0.966 0.500 0.200
Ta 2a 0.963 0.500 0.761
V 2a 0.594 0.500 0.020
Sb 2a 0.298 0.500 0.388
O 4b 0.949 0.852 0.458
O 2a 0.737 0.500 0.203
O 4b 0.990 0.142 0.995
O 4b 0.819 0.362 0.648
O 2a 0.646 0.500 0.872
O 2a 0.952 0.500 0.952
O 2a 0.307 0.500 0.180
O 4b 0.106 0.358 0.791
O 2a 0.294 0.500 0.597
O 4b 0.144 0.649 0.312
Na has 4 to 6 O at 2.23–2.67 Å; Ta has 5 O at 1.86–1.98 Å; V has 4 O at 1.71–1.75 Å; Sb has 6 O at 2.01–2.06 Å.
Volume 13.34 Å³/atom. Energy +5.2 meV/atom.
By those neighbours, the Na polyhedra share corners and edges with one another and form a three-dimensional network; no two Ta share an anion; no two V share an anion; no two Sb share an anion. All the bonds between cations and anions together form a three-dimensional network.

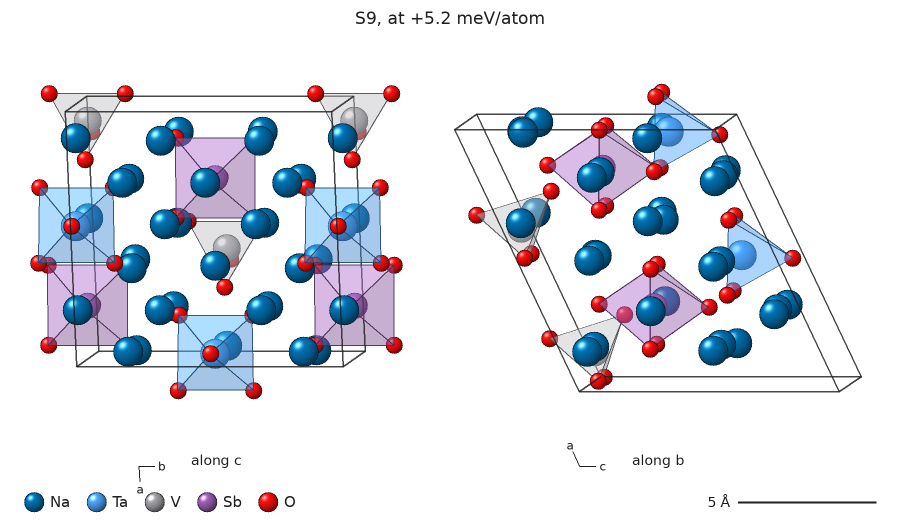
S9, at +5.2 meV/atom, seen along c (left) and along b (right), with its conventional cell outlined. Polyhedra are drawn round Ta, V and Sb, and the bonds of Na are left out.

S10, with 33 atoms in the cell that was calculated:
Cm; a 14.433, b 9.733, c 6.401, α 90.0, β 101.8, γ 90.0
Na 4b 0.998 0.172 0.477
Na 2a 0.685 0.500 0.330
Na 4b 0.146 0.321 0.311
Na 4b 0.152 0.669 0.795
Na 2a 0.334 0.500 0.621
Na 4b 0.826 0.340 0.654
Na 4b 0.826 0.668 0.150
Na 2a 0.014 0.500 0.985
Na 4b 0.991 0.802 0.966
Ta 2a 0.634 0.500 0.811
V 2a 0.310 0.500 0.059
Sb 2a 0.988 0.500 0.471
O 4b 0.666 0.637 0.609
O 2a 0.131 0.500 0.537
O 2a 0.384 0.500 0.306
O 2a 0.503 0.500 0.746
O 4b 0.328 0.643 0.913
O 4b 0.984 0.646 0.694
O 2a 0.195 0.500 0.085
O 4b 0.986 0.649 0.245
O 4b 0.662 0.642 0.035
O 2a 0.846 0.500 0.403
Na has 4 to 6 O at 2.25–2.59 Å; Ta has 5 O at 1.85–1.98 Å; V has 4 O at 1.70–1.73 Å; Sb has 6 O at 2.01–2.04 Å.
Volume 13.34 Å³/atom. Energy +5.8 meV/atom.
By those neighbours, the Na polyhedra share corners and edges with one another and form a three-dimensional network; no two Ta share an anion; no two V share an anion; no two Sb share an anion. All the bonds between cations and anions together form a three-dimensional network.

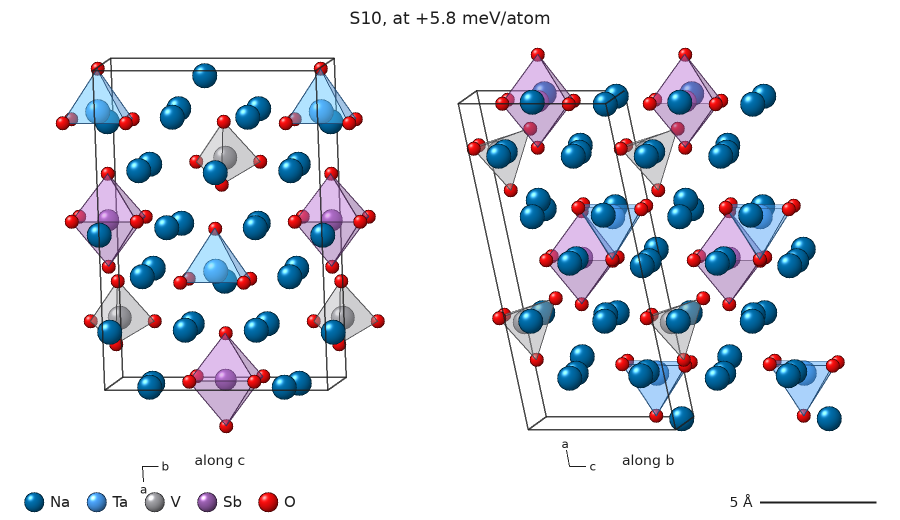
S10, at +5.8 meV/atom, seen along c (left) and along b (right), with its conventional cell outlined. Polyhedra are drawn round Ta, V and Sb, and the bonds of Na are left out.

S11, with 33 atoms in the cell that was calculated:
Cm; a 14.437, b 9.820, c 6.437, α 90.0, β 103.1, γ 90.0
Na 4b 0.001 0.179 0.530
Na 2a 0.308 0.500 0.689
Na 4b 0.840 0.321 0.680
Na 4b 0.846 0.669 0.210
Na 2a 0.660 0.500 0.329
Na 4b 0.167 0.335 0.407
Na 4b 0.166 0.670 0.852
Na 2a 0.982 0.500 0.023
Na 4b 0.993 0.809 0.031
Ta 2a 0.355 0.500 0.209
V 2a 0.686 0.500 0.795
Sb 2a 0.003 0.500 0.537
O 4b 0.322 0.639 0.402
O 4b 0.670 0.641 0.631
O 2a 0.487 0.500 0.285
O 2a 0.860 0.500 0.459
O 2a 0.607 0.500 0.960
O 4b 0.008 0.645 0.311
O 2a 0.800 0.500 0.940
O 4b 0.002 0.649 0.762
O 4b 0.329 0.640 0.984
O 2a 0.144 0.500 0.621
Na has 4 to 6 O at 2.20–2.68 Å; Ta has 5 O at 1.86–1.97 Å; V has 4 O at 1.70–1.73 Å; Sb has 6 O at 1.99–2.06 Å.
Volume 13.46 Å³/atom. Energy +6.2 meV/atom.
By those neighbours, the Na polyhedra share corners and edges with one another and form a three-dimensional network; no two Ta share an anion; no two V share an anion; no two Sb share an anion. All the bonds between cations and anions together form a three-dimensional network.

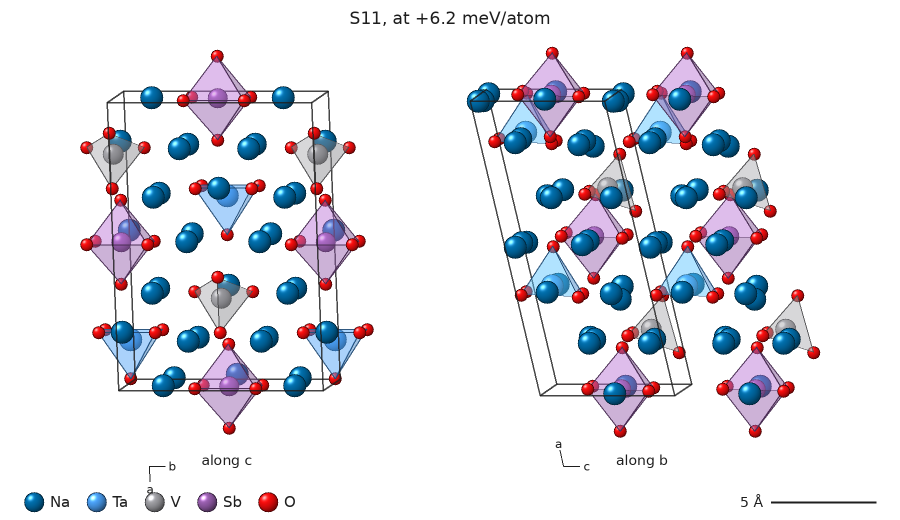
S11, at +6.2 meV/atom, seen along c (left) and along b (right), with its conventional cell outlined. Polyhedra are drawn round Ta, V and Sb, and the bonds of Na are left out.

S12, with 33 atoms in the cell that was calculated:
Cm; a 10.570, b 9.798, c 9.487, α 90.0, β 115.8, γ 90.0
Na 2a 0.292 0.500 0.890
Na 4b 0.797 0.679 0.399
Na 4b 0.987 0.161 0.232
Na 4b 0.134 0.327 0.541
Na 4b 0.952 0.827 0.697
Na 4b 0.134 0.660 0.051
Na 2a 0.629 0.500 0.545
Na 4b 0.782 0.694 0.865
Na 2a 0.966 0.500 0.251
Ta 2a 0.964 0.500 0.686
V 2a 0.603 0.500 0.044
Sb 2a 0.298 0.500 0.373
O 4b 0.948 0.853 0.446
O 2a 0.661 0.500 0.242
O 4b 0.997 0.141 0.973
O 4b 0.820 0.363 0.661
O 2a 0.745 0.500 0.997
O 2a 0.959 0.500 0.489
O 2a 0.305 0.500 0.161
O 4b 0.107 0.358 0.796
O 2a 0.298 0.500 0.583
O 4b 0.143 0.647 0.293
Na has 4 to 6 O at 2.21–2.61 Å; Ta has 5 O at 1.84–1.98 Å, not counting any longer bonds; V has 4 O at 1.70–1.74 Å; Sb has 6 O at 1.99–2.06 Å.
Volume 13.40 Å³/atom. Energy +6.3 meV/atom.
By those neighbours, the Na polyhedra share corners and edges with one another and form a three-dimensional network; no two Ta share an anion; no two V share an anion; no two Sb share an anion. All the bonds between cations and anions together form a three-dimensional network.

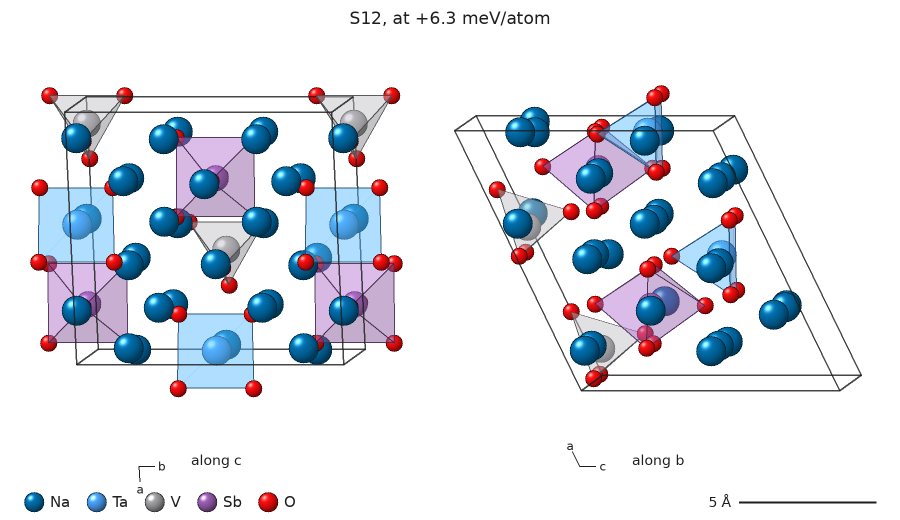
S12, at +6.3 meV/atom, seen along c (left) and along b (right), with its conventional cell outlined. Polyhedra are drawn round Ta, V and Sb, and the bonds of Na are left out.

S13, with 33 atoms in the cell that was calculated:
P1; a 5.802, b 7.151, c 11.317, α 74.3, β 79.5, γ 84.0
Na 0.019 0.057 0.948
Na 0.846 0.502 0.871
Na 0.587 0.956 0.821
Na 0.535 0.184 0.051
Na 0.390 0.375 0.774
Na 0.387 0.376 0.297
Na 0.168 0.823 0.222
Na 0.007 0.219 0.182
Na 0.836 0.485 0.362
Na 0.729 0.712 0.107
Na 0.754 0.754 0.585
Na 0.511 0.139 0.539
Na 0.225 0.631 0.471
Na 0.163 0.819 0.687
Na 0.061 0.050 0.431
Ta 0.995 0.248 0.670
V 0.220 0.574 0.002
Sb 0.615 0.931 0.321
O 0.841 0.034 0.644
O 0.743 0.238 0.822
O 0.117 0.324 0.496
O 0.251 0.113 0.739
O 0.893 0.786 0.389
O 0.196 0.353 0.970
O 0.039 0.740 0.918
O 0.506 0.645 0.962
O 0.113 0.546 0.155
O 0.714 0.182 0.344
O 0.514 0.684 0.295
O 0.344 0.084 0.247
O 0.815 0.989 0.143
O 0.423 0.869 0.498
O 0.036 0.516 0.679
Na has 4 to 6 O at 2.17–2.59 Å; Ta has 5 O at 1.87–2.03 Å; V has 4 O at 1.70–1.73 Å; Sb has 6 O at 1.99–2.08 Å.
Volume 13.44 Å³/atom. Energy +6.4 meV/atom.
By those neighbours, the Na polyhedra share corners and edges with one another and form a three-dimensional network; no two Ta share an anion; no two V share an anion; no two Sb share an anion. All the bonds between cations and anions together form a three-dimensional network.

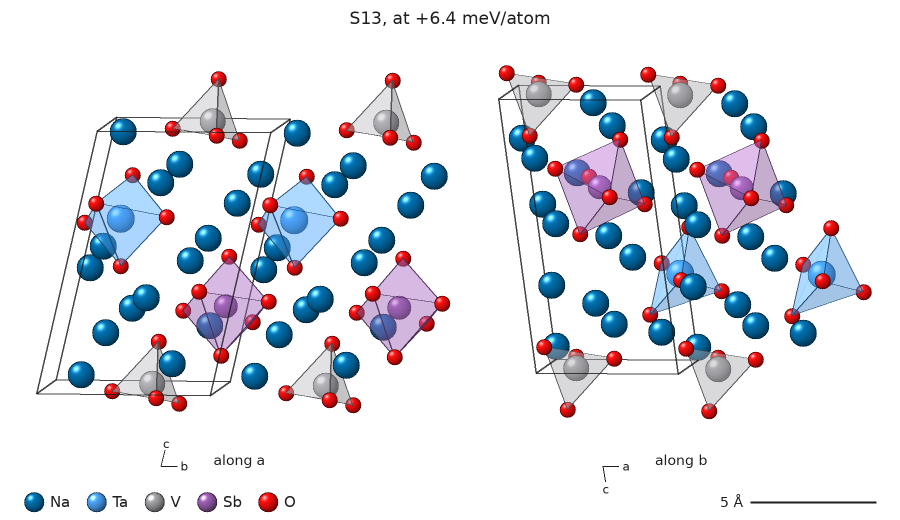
S13, at +6.4 meV/atom, seen along a (left) and along b (right), with its conventional cell outlined. Polyhedra are drawn round Ta, V and Sb, and the bonds of Na are left out.

S14, with 33 atoms in the cell that was calculated:
Cm; a 16.424, b 9.906, c 5.704, α 90.0, β 106.0, γ 90.0
Na 4b 0.147 0.349 0.840
Na 4b 0.989 0.812 0.495
Na 2a 0.318 0.500 0.145
Na 4b 0.993 0.676 0.021
Na 2a 0.665 0.500 0.843
Na 4b 0.147 0.185 0.297
Na 2a 0.000 0.500 0.576
Na 4b 0.316 0.653 0.641
Na 4b 0.827 0.707 0.184
Ta 2a 0.480 0.500 0.927
V 2a 0.825 0.500 0.661
Sb 2a 0.151 0.500 0.337
O 4b 0.922 0.139 0.074
O 2a 0.418 0.500 0.604
O 4b 0.077 0.648 0.424
O 4b 0.066 0.863 0.914
O 4b 0.878 0.639 0.599
O 2a 0.821 0.500 0.961
O 4b 0.226 0.646 0.249
O 2a 0.074 0.500 0.996
O 2a 0.222 0.500 0.681
O 2a 0.721 0.500 0.490
Na has 4 to 6 O at 2.19–2.69 Å; Ta has 5 O at 1.84–1.98 Å, not counting any longer bonds; V has 4 O at 1.72–1.73 Å; Sb has 6 O at 1.99–2.06 Å.
Volume 13.51 Å³/atom. Energy +6.8 meV/atom.
By those neighbours, the Na polyhedra share corners and edges with one another and form a three-dimensional network; no two Ta share an anion; no two V share an anion; no two Sb share an anion. All the bonds between cations and anions together form a three-dimensional network.

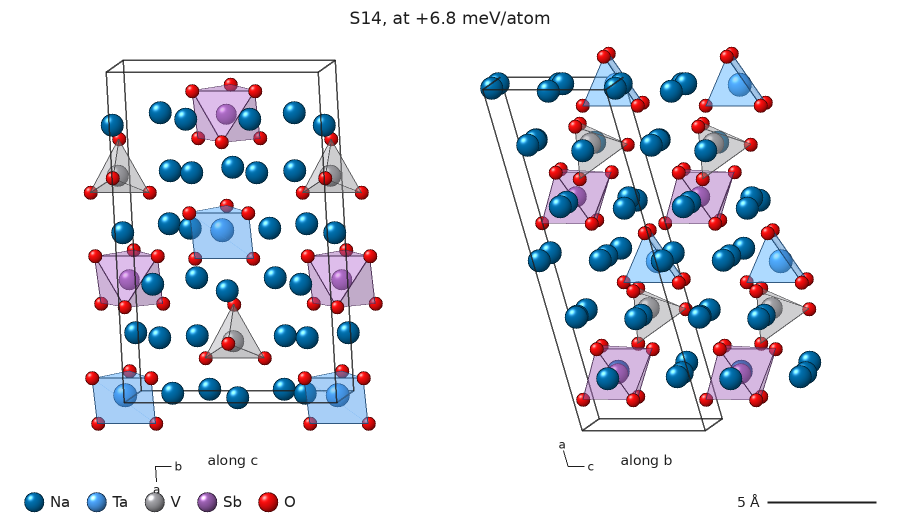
S14, at +6.8 meV/atom, seen along c (left) and along b (right), with its conventional cell outlined. Polyhedra are drawn round Ta, V and Sb, and the bonds of Na are left out.

S15, with 33 atoms in the cell that was calculated:
P1; a 6.423, b 8.745, c 8.878, α 109.4, β 99.6, γ 100.4
Na 0.217 0.602 0.014
Na 0.104 0.641 0.350
Na 0.423 0.636 0.625
Na 0.917 0.291 0.000
Na 0.398 0.283 0.974
Na 0.254 0.997 0.623
Na 0.077 0.990 0.973
Na 0.615 0.021 0.021
Na 0.587 0.632 0.324
Na 0.886 0.608 0.605
Na 0.755 0.292 0.332
Na 0.561 0.306 0.633
Na 0.108 0.304 0.636
Na 0.439 0.986 0.314
Na 0.921 0.982 0.315
Ta 0.755 0.999 0.628
V 0.688 0.633 0.986
Sb 0.252 0.302 0.313
O 0.251 0.154 0.445
O 0.397 0.150 0.160
O 0.547 0.445 0.457
O 0.958 0.157 0.174
O 0.252 0.449 0.176
O 0.610 0.098 0.801
O 0.893 0.697 0.896
O 0.788 0.535 0.105
O 0.455 0.500 0.840
O 0.598 0.795 0.107
O 0.106 0.453 0.471
O 0.899 0.827 0.521
O 0.041 0.125 0.787
O 0.470 0.837 0.504
O 0.759 0.134 0.506
Na has 4 to 6 O at 2.21–2.76 Å (uncounted ones from 2.74); Ta has 5 O at 1.85–1.98 Å; V has 4 O at 1.69–1.75 Å; Sb has 6 O at 2.00–2.07 Å.
Volume 13.59 Å³/atom. Energy +7.2 meV/atom.
By those neighbours, the Na polyhedra share corners and edges with one another and form a three-dimensional network; no two Ta share an anion; no two V share an anion; no two Sb share an anion. All the bonds between cations and anions together form a three-dimensional network.

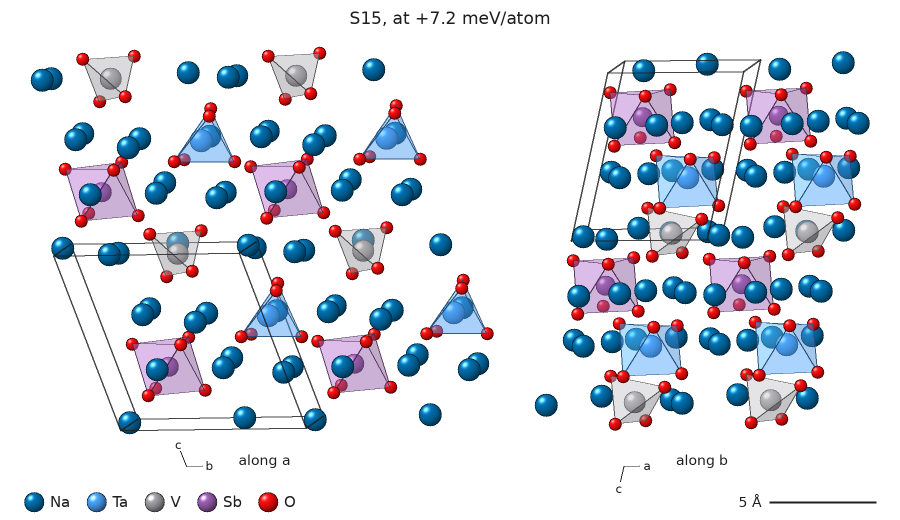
S15, at +7.2 meV/atom, seen along a (left) and along b (right), with its conventional cell outlined. Polyhedra are drawn round Ta, V and Sb, and the bonds of Na are left out.

S16, with 33 atoms in the cell that was calculated:
P1; a 6.434, b 8.639, c 8.703, α 69.8, β 79.7, γ 79.8
Na 0.805 0.849 0.372
Na 0.321 0.151 0.030
Na 0.469 0.163 0.334
Na 0.311 0.506 0.666
Na 0.812 0.130 0.048
Na 0.996 0.159 0.333
Na 0.992 0.811 0.674
Na 0.135 0.781 0.061
Na 0.147 0.161 0.664
Na 0.474 0.803 0.685
Na 0.470 0.516 0.036
Na 0.647 0.497 0.344
Na 0.826 0.526 0.643
Na 0.621 0.837 0.010
Na 0.182 0.476 0.362
Ta 0.988 0.466 0.986
V 0.660 0.180 0.622
Sb 0.320 0.823 0.348
O 0.064 0.329 0.853
O 0.765 0.354 0.148
O 0.765 0.638 0.876
O 0.183 0.369 0.153
O 0.399 0.678 0.205
O 0.432 0.295 0.542
O 0.628 0.114 0.834
O 0.863 0.303 0.540
O 0.718 0.014 0.554
O 0.184 0.641 0.881
O 0.094 0.677 0.481
O 0.242 0.970 0.495
O 0.543 0.968 0.207
O 0.542 0.677 0.494
O 0.098 0.964 0.194
Na has 3 to 6 O at 2.17–2.68 Å; Ta has 5 O at 1.87–2.01 Å; V has 4 O at 1.70–1.73 Å; Sb has 6 O at 2.01–2.06 Å.
Volume 13.44 Å³/atom. Energy +7.7 meV/atom.
By those neighbours, the Na polyhedra share corners and edges with one another and form a three-dimensional network; no two Ta share an anion; no two V share an anion; no two Sb share an anion. All the bonds between cations and anions together form a three-dimensional network.

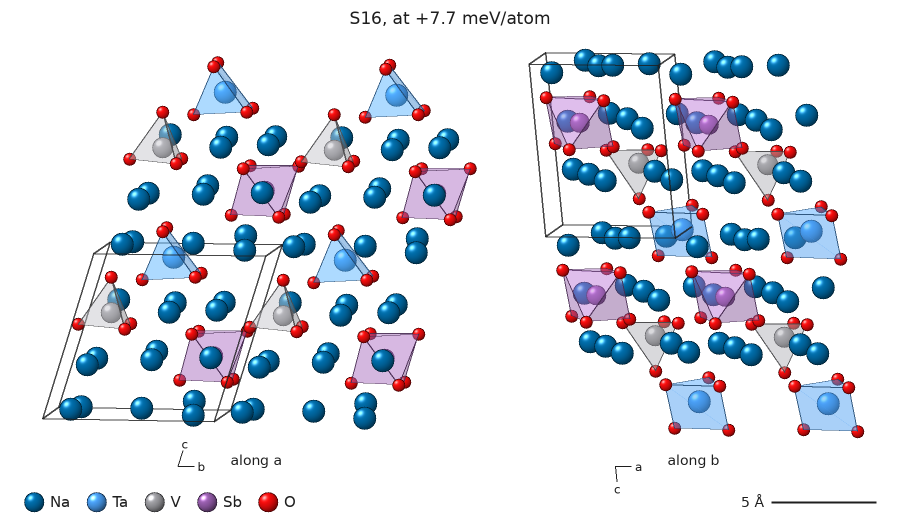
S16, at +7.7 meV/atom, seen along a (left) and along b (right), with its conventional cell outlined. Polyhedra are drawn round Ta, V and Sb, and the bonds of Na are left out.

S17, with 33 atoms in the cell that was calculated:
P1; a 5.773, b 7.162, c 11.454, α 73.8, β 79.1, γ 83.5
Na 0.993 0.027 0.969
Na 0.798 0.483 0.880
Na 0.575 0.933 0.830
Na 0.512 0.163 0.074
Na 0.373 0.354 0.793
Na 0.376 0.360 0.315
Na 0.153 0.802 0.243
Na 0.990 0.194 0.199
Na 0.797 0.460 0.406
Na 0.670 0.699 0.131
Na 0.722 0.735 0.612
Na 0.490 0.121 0.557
Na 0.203 0.613 0.494
Na 0.160 0.794 0.705
Na 0.043 0.031 0.452
Ta 0.978 0.226 0.690
V 0.209 0.569 0.979
Sb 0.597 0.912 0.343
O 0.825 0.020 0.657
O 0.496 0.662 0.324
O 0.108 0.304 0.516
O 0.233 0.090 0.760
O 0.727 0.205 0.843
O 0.160 0.329 0.995
O 0.949 0.705 0.955
O 0.424 0.637 0.851
O 0.306 0.591 0.106
O 0.702 0.166 0.361
O 0.875 0.765 0.412
O 0.325 0.066 0.267
O 0.795 0.962 0.167
O 0.403 0.856 0.514
O 0.010 0.494 0.697
Na has 4 to 6 O at 2.20–2.65 Å (uncounted ones from 2.66); Ta has 5 O at 1.86–2.04 Å; V has 4 O at 1.70–1.73 Å; Sb has 6 O at 1.99–2.08 Å.
Volume 13.51 Å³/atom. Energy +7.7 meV/atom.
By those neighbours, the Na polyhedra share corners and edges with one another and form a three-dimensional network; no two Ta share an anion; no two V share an anion; no two Sb share an anion. All the bonds between cations and anions together form a three-dimensional network.

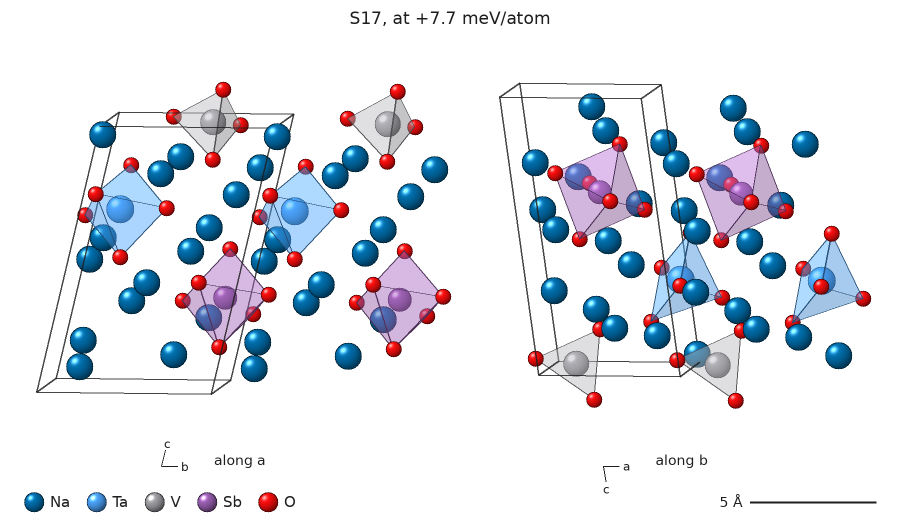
S17, at +7.7 meV/atom, seen along a (left) and along b (right), with its conventional cell outlined. Polyhedra are drawn round Ta, V and Sb, and the bonds of Na are left out.

S18, with 33 atoms in the cell that was calculated:
Cm; a 10.780, b 9.830, c 9.185, α 90.0, β 112.9, γ 90.0
Na 4b 0.879 0.172 0.252
Na 2a 0.927 0.500 0.266
Na 4b 0.096 0.330 0.110
Na 4b 0.133 0.673 0.641
Na 2a 0.648 0.500 0.671
Na 4b 0.819 0.340 0.479
Na 4b 0.783 0.674 0.953
Na 2a 0.283 0.500 0.931
Na 4b 0.959 0.821 0.801
Ta 2a 0.608 0.500 0.103
V 2a 0.357 0.500 0.502
Sb 2a 0.962 0.500 0.797
O 4b 0.745 0.359 0.212
O 4b 0.969 0.863 0.079
O 2a 0.945 0.500 0.009
O 2a 0.237 0.500 0.312
O 4b 0.957 0.859 0.523
O 2a 0.975 0.500 0.579
O 4b 0.107 0.355 0.871
O 4b 0.815 0.354 0.719
O 2a 0.294 0.500 0.647
O 2a 0.610 0.500 0.903
Na has 4 to 6 O at 2.18–2.71 Å; Ta has 5 O at 1.84–1.99 Å, not counting any longer bonds; V has 4 O at 1.71–1.72 Å; Sb has 6 O at 2.02–2.06 Å.
Volume 13.58 Å³/atom. Energy +7.7 meV/atom.
By those neighbours, the Na polyhedra share corners and edges with one another and form a three-dimensional network; no two Ta share an anion; no two V share an anion; no two Sb share an anion. All the bonds between cations and anions together form a three-dimensional network.

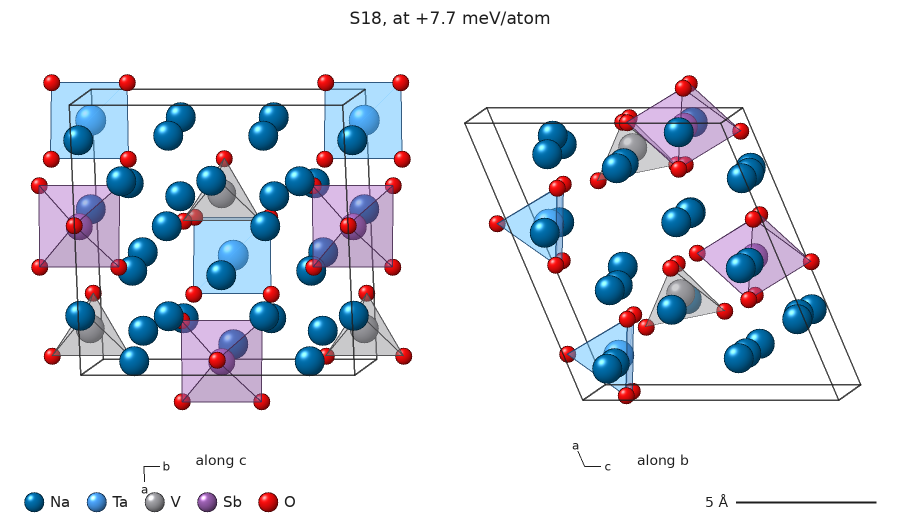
S18, at +7.7 meV/atom, seen along c (left) and along b (right), with its conventional cell outlined. Polyhedra are drawn round Ta, V and Sb, and the bonds of Na are left out.

S19, with 33 atoms in the cell that was calculated:
P1; a 5.799, b 7.182, c 11.446, α 75.4, β 77.9, γ 84.8
Na 0.006 0.011 0.965
Na 0.774 0.494 0.874
Na 0.569 0.938 0.833
Na 0.527 0.138 0.070
Na 0.389 0.344 0.803
Na 0.390 0.338 0.325
Na 0.160 0.807 0.236
Na 0.008 0.192 0.198
Na 0.794 0.456 0.405
Na 0.673 0.709 0.119
Na 0.700 0.732 0.610
Na 0.492 0.112 0.560
Na 0.196 0.611 0.487
Na 0.142 0.792 0.696
Na 0.044 0.025 0.451
Ta 0.979 0.228 0.689
V 0.234 0.624 0.959
Sb 0.604 0.906 0.339
O 0.819 0.026 0.656
O 0.499 0.655 0.313
O 0.124 0.296 0.516
O 0.234 0.104 0.757
O 0.738 0.199 0.852
O 0.242 0.383 0.027
O 0.952 0.701 0.940
O 0.421 0.650 0.817
O 0.336 0.771 0.032
O 0.714 0.157 0.363
O 0.873 0.759 0.408
O 0.339 0.060 0.267
O 0.810 0.960 0.165
O 0.399 0.852 0.508
O 0.977 0.500 0.689
Na has 4 to 6 O at 2.18–2.71 Å; Ta has 5 O at 1.87–2.06 Å; V has 4 O at 1.71–1.72 Å; Sb has 6 O at 1.99–2.06 Å.
Volume 13.66 Å³/atom. Energy +7.7 meV/atom.
By those neighbours, the Na polyhedra share corners and edges with one another and form a three-dimensional network; no two Ta share an anion; no two V share an anion; no two Sb share an anion. All the bonds between cations and anions together form a three-dimensional network.

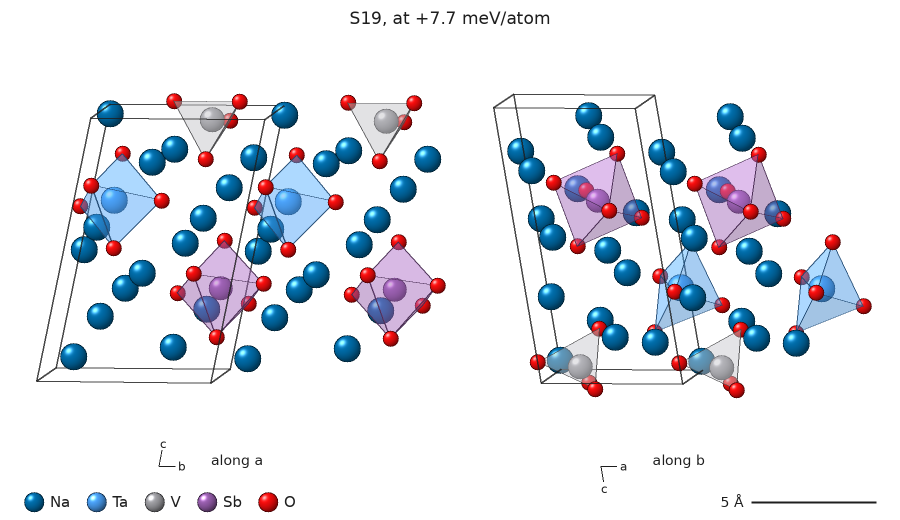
S19, at +7.7 meV/atom, seen along a (left) and along b (right), with its conventional cell outlined. Polyhedra are drawn round Ta, V and Sb, and the bonds of Na are left out.

S20, with 33 atoms in the cell that was calculated:
P1; a 6.398, b 8.643, c 8.672, α 106.6, β 101.4, γ 100.6
Na 0.177 0.283 0.283
Na 0.336 0.303 0.955
Na 0.863 0.973 0.271
Na 0.211 0.966 0.618
Na 0.182 0.620 0.930
Na 0.707 0.952 0.606
Na 0.360 0.993 0.304
Na 0.867 0.613 0.625
Na 0.695 0.271 0.278
Na 0.524 0.310 0.593
Na 0.690 0.610 0.913
Na 0.346 0.632 0.630
Na 0.906 0.295 0.949
Na 0.997 0.651 0.267
Na 0.529 0.958 0.944
Ta 0.031 0.952 0.949
V 0.446 0.616 0.298
Sb 0.025 0.284 0.615
O 0.727 0.135 0.468
O 0.036 0.818 0.087
O 0.870 0.422 0.764
O 0.369 0.777 0.425
O 0.325 0.432 0.765
O 0.876 0.107 0.072
O 0.534 0.497 0.409
O 0.324 0.110 0.083
O 0.021 0.430 0.473
O 0.737 0.818 0.794
O 0.213 0.495 0.144
O 0.175 0.138 0.474
O 0.647 0.687 0.210
O 0.031 0.130 0.763
O 0.178 0.825 0.794
Na has 4 to 6 O at 2.19–2.59 Å; Ta has 5 O at 1.89–2.01 Å; V has 4 O at 1.70–1.73 Å; Sb has 6 O at 2.00–2.10 Å.
Volume 13.20 Å³/atom. Energy +7.7 meV/atom.
By those neighbours, the Na polyhedra share corners and edges with one another and form a three-dimensional network; no two Ta share an anion; no two V share an anion; no two Sb share an anion. All the bonds between cations and anions together form a three-dimensional network.

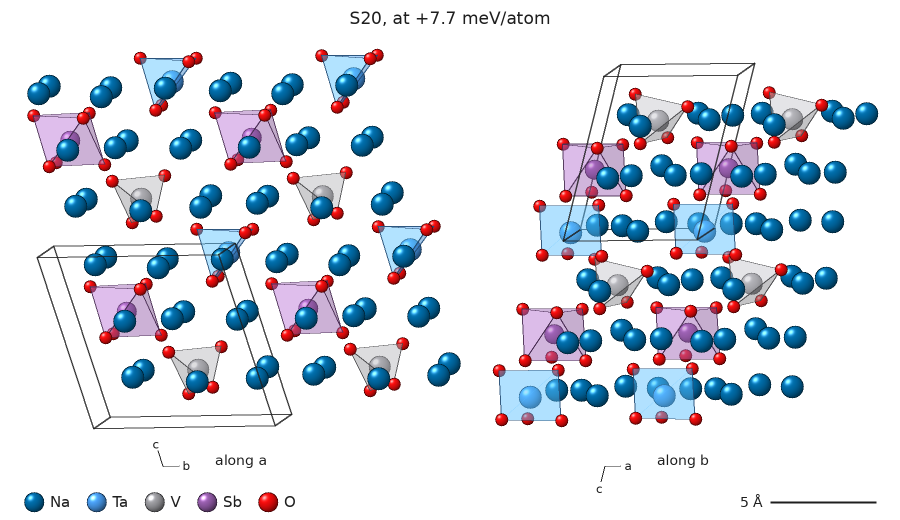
S20, at +7.7 meV/atom, seen along a (left) and along b (right), with its conventional cell outlined. Polyhedra are drawn round Ta, V and Sb, and the bonds of Na are left out.

S21, with 33 atoms in the cell that was calculated:
Cm; a 16.713, b 9.802, c 5.728, α 90.0, β 108.0, γ 90.0
Na 4b 0.849 0.349 0.134
Na 2a 0.991 0.500 0.401
Na 2a 0.693 0.500 0.878
Na 4b 0.006 0.673 0.961
Na 4b 0.001 0.189 0.479
Na 2a 0.357 0.500 0.186
Na 4b 0.849 0.175 0.677
Na 4b 0.679 0.664 0.322
Na 4b 0.181 0.692 0.810
Ta 2a 0.843 0.500 0.636
V 2a 0.167 0.500 0.381
Sb 2a 0.504 0.500 0.927
O 4b 0.086 0.142 0.910
O 2a 0.434 0.500 0.593
O 4b 0.914 0.646 0.552
O 4b 0.947 0.862 0.070
O 4b 0.106 0.642 0.387
O 2a 0.204 0.500 0.130
O 4b 0.769 0.648 0.722
O 2a 0.920 0.500 0.982
O 2a 0.768 0.500 0.289
O 2a 0.247 0.500 0.648
Na has 4 or 5 O at 2.24–2.59 Å; Ta has 6 O at 2.00–2.06 Å; V has 4 O at 1.70–1.73 Å; Sb has 5 O at 1.91–1.98 Å.
Volume 13.52 Å³/atom. Energy +7.8 meV/atom.

S22, with 33 atoms in the cell that was calculated:
P1; a 5.736, b 9.695, c 9.728, α 61.1, β 73.4, γ 74.8
Na 0.159 0.477 0.793
Na 0.431 0.484 0.502
Na 0.169 0.780 0.492
Na 0.904 0.788 0.796
Na 0.991 0.644 0.312
Na 0.990 0.299 0.663
Na 0.510 0.166 0.804
Na 0.203 0.118 0.142
Na 0.706 0.306 0.969
Na 0.697 0.958 0.319
Na 0.797 0.514 0.106
Na 0.358 0.966 0.636
Na 0.509 0.799 0.181
Na 0.877 0.092 0.510
Na 0.334 0.638 0.975
Ta 0.665 0.634 0.647
V 0.456 0.278 0.341
Sb 0.957 0.976 0.986
O 0.954 0.033 0.764
O 0.919 0.753 0.047
O 0.624 0.048 0.060
O 0.585 0.705 0.431
O 0.580 0.417 0.726
O 0.107 0.888 0.174
O 0.372 0.482 0.247
O 0.267 0.163 0.349
O 0.472 0.226 0.535
O 0.757 0.853 0.573
O 0.741 0.566 0.868
O 0.014 0.557 0.570
O 0.316 0.710 0.722
O 0.747 0.236 0.246
O 0.097 0.172 0.908
Na has 4 or 5 O at 2.23–2.70 Å (uncounted ones from 2.75); Ta has 6 O at 2.00–2.06 Å; V has 4 O at 1.71–1.73 Å; Sb has 5 O at 1.91–2.00 Å.
Volume 13.60 Å³/atom. Energy +7.9 meV/atom.

S23, with 33 atoms in the cell that was calculated:
P1; a 5.796, b 7.207, c 11.366, α 75.3, β 78.5, γ 84.8
Na 0.976 0.004 0.971
Na 0.766 0.490 0.884
Na 0.545 0.945 0.836
Na 0.498 0.129 0.079
Na 0.367 0.361 0.792
Na 0.374 0.338 0.319
Na 0.140 0.803 0.244
Na 0.989 0.190 0.208
Na 0.779 0.453 0.409
Na 0.651 0.706 0.127
Na 0.700 0.730 0.619
Na 0.476 0.110 0.564
Na 0.185 0.607 0.495
Na 0.138 0.787 0.709
Na 0.029 0.019 0.459
Ta 0.963 0.224 0.695
V 0.236 0.634 0.982
Sb 0.587 0.901 0.348
O 0.714 0.205 0.852
O 0.483 0.650 0.322
O 0.095 0.297 0.521
O 0.217 0.098 0.764
O 0.322 0.817 0.032
O 0.274 0.417 0.081
O 0.947 0.678 0.963
O 0.810 0.015 0.665
O 0.413 0.639 0.839
O 0.693 0.153 0.371
O 0.858 0.754 0.416
O 0.317 0.048 0.278
O 0.790 0.959 0.172
O 0.389 0.844 0.520
O 0.990 0.492 0.702
Na has 4 to 6 O at 2.18–2.68 Å (uncounted ones from 2.76); Ta has 5 O at 1.86–2.05 Å; V has 4 O at 1.70–1.73 Å; Sb has 6 O at 1.99–2.07 Å.
Volume 13.63 Å³/atom. Energy +8.0 meV/atom.

S24, with 33 atoms in the cell that was calculated:
P1; a 7.200, b 7.205, c 9.578, α 71.2, β 72.0, γ 85.8
Na 0.229 0.216 0.847
Na 0.902 0.527 0.414
Na 0.221 0.863 0.247
Na 0.196 0.550 0.559
Na 0.890 0.225 0.708
Na 0.876 0.187 0.249
Na 0.530 0.205 0.075
Na 0.888 0.874 0.532
Na 0.926 0.521 0.882
Na 0.537 0.890 0.408
Na 0.579 0.906 0.872
Na 0.228 0.867 0.709
Na 0.213 0.524 0.070
Na 0.562 0.179 0.561
Na 0.536 0.537 0.199
Ta 0.557 0.540 0.767
V 0.842 0.905 0.089
Sb 0.217 0.207 0.397
O 0.919 0.203 0.470
O 0.214 0.909 0.469
O 0.869 0.845 0.271
O 0.982 0.762 0.986
O 0.898 0.150 0.993
O 0.561 0.824 0.660
O 0.598 0.868 0.117
O 0.566 0.551 0.956
O 0.837 0.548 0.658
O 0.207 0.201 0.191
O 0.278 0.536 0.788
O 0.556 0.253 0.797
O 0.221 0.206 0.607
O 0.518 0.217 0.322
O 0.221 0.507 0.320
Na has 4 to 6 O at 2.20–2.63 Å; Ta has 5 O at 1.86–1.99 Å; V has 4 O at 1.72 Å; Sb has 6 O at 2.01–2.06 Å.
Volume 13.55 Å³/atom. Energy +8.0 meV/atom.

S25, with 33 atoms in the cell that was calculated:
P1; a 5.795, b 7.208, c 11.381, α 75.4, β 78.3, γ 84.8
Na 0.994 0.007 0.968
Na 0.777 0.492 0.879
Na 0.561 0.945 0.834
Na 0.514 0.131 0.075
Na 0.382 0.359 0.793
Na 0.388 0.338 0.320
Na 0.156 0.806 0.240
Na 0.004 0.192 0.204
Na 0.793 0.455 0.406
Na 0.668 0.708 0.123
Na 0.710 0.732 0.615
Na 0.491 0.111 0.561
Na 0.198 0.609 0.491
Na 0.149 0.790 0.704
Na 0.043 0.022 0.455
Ta 0.978 0.227 0.691
V 0.246 0.634 0.973
Sb 0.601 0.903 0.344
O 0.730 0.205 0.850
O 0.497 0.653 0.318
O 0.113 0.298 0.517
O 0.232 0.102 0.760
O 0.336 0.809 0.030
O 0.275 0.411 0.065
O 0.958 0.687 0.954
O 0.823 0.020 0.661
O 0.426 0.644 0.831
O 0.709 0.155 0.367
O 0.872 0.756 0.412
O 0.333 0.052 0.273
O 0.805 0.960 0.168
O 0.401 0.847 0.515
O 0.998 0.495 0.697
Na has 4 to 6 O at 2.19–2.68 Å (uncounted ones from 2.77); Ta has 5 O at 1.86–2.05 Å; V has 4 O at 1.70–1.73 Å; Sb has 6 O at 1.99–2.07 Å.
Volume 13.64 Å³/atom. Energy +8.0 meV/atom.

S26, with 33 atoms in the cell that was calculated:
P1; a 5.839, b 7.088, c 11.492, α 76.5, β 78.9, γ 84.8
Na 0.002 0.034 0.963
Na 0.803 0.517 0.886
Na 0.514 0.977 0.814
Na 0.510 0.147 0.064
Na 0.367 0.402 0.752
Na 0.709 0.718 0.602
Na 0.033 0.040 0.442
Na 0.145 0.842 0.228
Na 0.734 0.494 0.407
Na 0.687 0.715 0.121
Na 0.196 0.647 0.484
Na 0.526 0.141 0.558
Na 0.435 0.385 0.268
Na 0.164 0.830 0.689
Na 0.981 0.244 0.187
Ta 0.897 0.252 0.707
V 0.309 0.637 0.985
Sb 0.593 0.941 0.332
O 0.839 0.016 0.657
O 0.711 0.214 0.863
O 0.681 0.390 0.606
O 0.196 0.128 0.746
O 0.865 0.787 0.397
O 0.496 0.480 0.060
O 0.416 0.662 0.832
O 0.330 0.860 0.017
O 0.027 0.559 0.026
O 0.707 0.192 0.355
O 0.474 0.690 0.307
O 0.321 0.096 0.262
O 0.795 0.988 0.160
O 0.398 0.894 0.499
O 0.026 0.509 0.690
Na has 4 or 5 O at 2.19–2.68 Å; Ta has 5 O at 1.88–1.99 Å; V has 4 O at 1.70–1.73 Å; Sb has 6 O at 2.01–2.07 Å.
Volume 13.74 Å³/atom. Energy +8.1 meV/atom.

S27, with 33 atoms in the cell that was calculated:
Cm; a 16.632, b 9.877, c 5.683, α 90.0, β 106.6, γ 90.0
Na 4b 0.131 0.349 0.845
Na 2a 0.987 0.500 0.581
Na 2a 0.301 0.500 0.148
Na 4b 0.978 0.676 0.023
Na 4b 0.972 0.190 0.497
Na 2a 0.654 0.500 0.924
Na 4b 0.130 0.186 0.306
Na 4b 0.301 0.654 0.644
Na 4b 0.807 0.704 0.175
Ta 2a 0.461 0.500 0.929
V 2a 0.810 0.500 0.622
Sb 2a 0.135 0.500 0.342
O 4b 0.904 0.140 0.071
O 2a 0.400 0.500 0.603
O 4b 0.062 0.648 0.429
O 4b 0.047 0.863 0.922
O 4b 0.868 0.639 0.590
O 2a 0.791 0.500 0.906
O 4b 0.210 0.646 0.253
O 2a 0.058 0.500 0.000
O 2a 0.208 0.500 0.688
O 2a 0.718 0.500 0.389
Na has 4 to 6 O at 2.19–2.64 Å; Ta has 5 O at 1.84–1.98 Å, not counting any longer bonds; V has 4 O at 1.72–1.73 Å; Sb has 6 O at 1.99–2.06 Å.
Volume 13.55 Å³/atom. Energy +8.5 meV/atom.

S28, with 33 atoms in the cell that was calculated:
P1; a 5.817, b 7.069, c 11.463, α 78.0, β 78.3, γ 88.3
Na 0.991 0.060 0.935
Na 0.855 0.502 0.878
Na 0.535 0.977 0.801
Na 0.510 0.172 0.036
Na 0.390 0.371 0.772
Na 0.420 0.401 0.321
Na 0.043 0.802 0.203
Na 0.002 0.223 0.179
Na 0.854 0.437 0.405
Na 0.648 0.723 0.101
Na 0.765 0.714 0.606
Na 0.494 0.147 0.555
Na 0.362 0.564 0.527
Na 0.143 0.842 0.682
Na 0.047 0.054 0.443
Ta 0.554 0.951 0.311
V 0.246 0.571 0.009
Sb 0.942 0.270 0.667
O 0.825 0.018 0.636
O 0.679 0.413 0.599
O 0.151 0.323 0.497
O 0.199 0.120 0.738
O 0.727 0.225 0.837
O 0.190 0.349 0.980
O 0.018 0.719 0.984
O 0.507 0.670 0.923
O 0.262 0.538 0.161
O 0.710 0.166 0.345
O 0.658 0.686 0.313
O 0.282 0.023 0.246
O 0.760 0.010 0.141
O 0.395 0.883 0.480
O 0.060 0.523 0.693
Na has 3 to 6 O at 2.20–2.72 Å (uncounted ones from 2.69); Ta has 5 O at 1.89–2.04 Å; V has 4 O at 1.70–1.73 Å; Sb has 6 O at 2.01–2.06 Å.
Volume 13.68 Å³/atom. Energy +8.5 meV/atom.

The lowest state's formation energy from the elements is -2.001 eV per atom. It lies at +2.8 meV/atom against the lowest mixture of the competing phases that were tried. At 0 K in this potential, Na15TaVSbO15 is unstable against decomposition into Na5VO5, Na2O, Na5SbO5 and Na3TaO4. In this potential, at 100 and 200 K Na15TaVSbO15 is within 5 meV/atom of Na2O, Na3TaO4, Na5SbO5 and Na5VO5, which is taken as too close to call; at 300, 450, 600, 750 and 900 K it is unstable, and would split into Na2O, Na3TaO4, Na5SbO5 and Na5VO5.
